# The search for the structures of V2Fe5Te2S8

The nominal charges in V2Fe5Te2S8 are V +5, Fe +2, Te -2 and S -2. A search relaxed 31839 starts, in cells of up to 51 atoms, and found 4258 distinct states, numbered from the lowest. These energies come from a learned interatomic potential, not from DFT, and are for static structures at zero pressure. They are in meV per atom above the lowest state. A structure is given by its space group, its conventional cell in Å and degrees, and one atom of each site, with its Wyckoff position and fractional coordinates. Wave vectors and meshes refer to the primitive cell that was calculated, which isn't always the one printed. An atom's neighbours are those within 1.2 times the distance of its nearest, with each distance scaled by the two atoms' covalent radii, and any within the sum of those radii.

## The course of the search

Of the states, 8 lie within 5 meV/atom of the lowest, 41 within 10, 308 within 25, 910 within 50 and 2641 within 100. After the first search, 3 more lineages each began from starts of their own, and then all were merged. Before the merger the first search ended at +47.1 meV/atom, and the others at +23.9, 0.0 and +41.3. No start reached the lowest state directly: it came from changing or reordering another, so a lower state may well exist. Within 50 meV/atom of it, starts reached 906 states, 645 of them only once and 69 twice. By the Chao1 estimate about 2967 more in that range were missed.

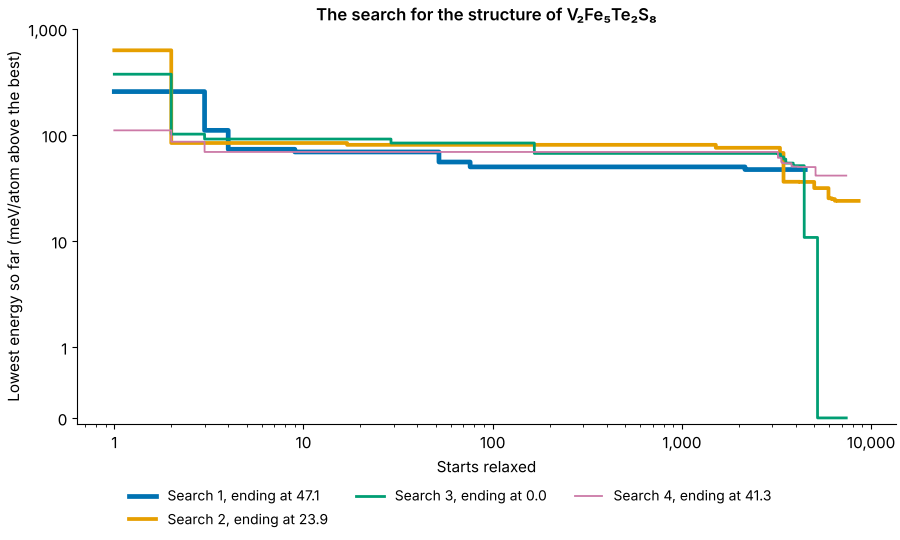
The lowest energy against the number of starts in 4 independent searches, which ended at 47.1, 23.9, 0.0 and 41.3 meV/atom above the lowest state. They were then merged, and 3,960 more starts, not shown, found nothing lower. The energy axis is linear up to 1 meV/atom and logarithmic above.

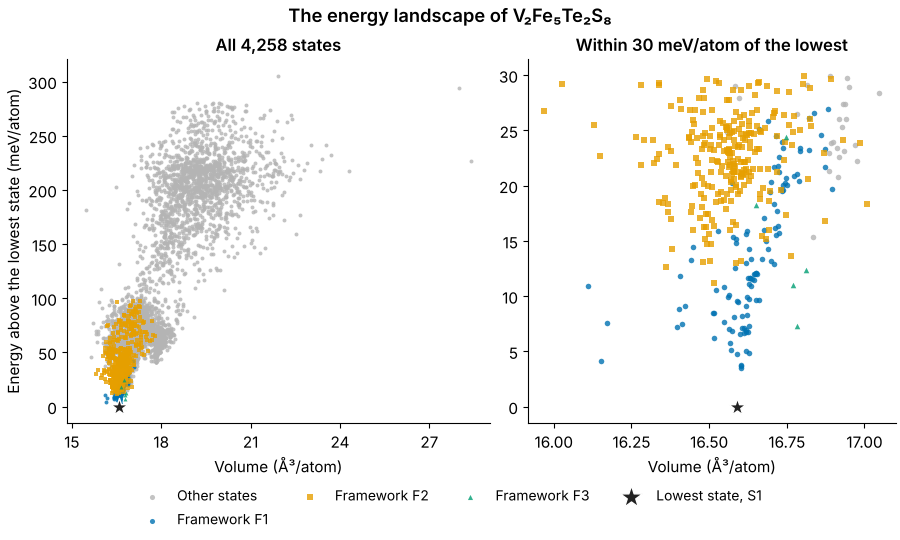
The energy and volume of the 4,258 states that the search relaxed fully, of which 389 lie within 30 meV/atom of the lowest. The lowest, S1, has space group C2/m and 16.59 Å³/atom. Only the lower starts were followed to the end, so high states are under-counted. A framework's colour marks any state that loosely matches its geometry, in a cell of any size.

## The low-lying structures

S1, with 17 atoms in the cell that was calculated:
C2/m; a 28.623, b 3.334, c 5.946, α 90.0, β 96.2, γ 90.0
V 4i 0.094 0.000 0.073
Fe 2d 0.000 0.500 0.500
Fe 4i 0.101 0.500 0.474
Fe 4i 0.189 0.000 0.054
Te 4i 0.251 0.500 0.240
S 4i 0.043 0.500 0.169
S 4i 0.055 0.000 0.675
S 4i 0.153 0.000 0.375
S 4i 0.142 0.500 0.882
V has 6 S at 2.31–2.50 Å; Fe has 6 Te/S at 2.26–2.60 Å.
Volume 16.59 Å³/atom. Energy 0.0 meV/atom.
By those neighbours, the V polyhedra share edges with one another and form chains; the Fe polyhedra share corners, edges and faces with one another and form a three-dimensional network. All the bonds between cations and anions together form a three-dimensional network.

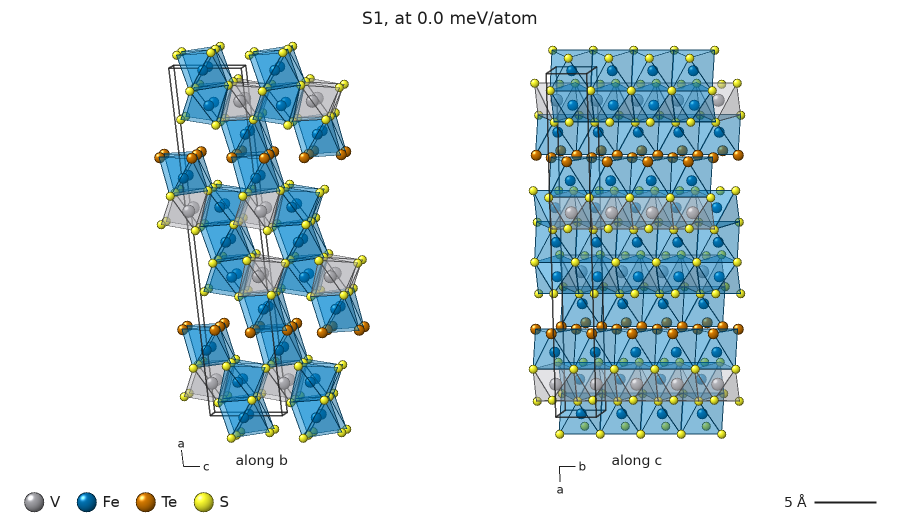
S1, at 0.0 meV/atom, seen along b (left) and along c (right), with its conventional cell outlined. Polyhedra are drawn round V and Fe.

S2, with 51 atoms in the cell that was calculated:
P1; a 6.818, b 8.947, c 14.964, α 73.8, β 78.4, γ 77.7
V 0.946 0.771 0.797
V 0.954 0.931 0.188
V 0.287 0.598 0.188
V 0.712 0.403 0.810
V 0.621 0.264 0.188
V 0.044 0.076 0.810
Fe 0.500 0.001 0.999
Fe 0.381 0.891 0.201
Fe 0.848 0.830 0.376
Fe 0.370 0.744 0.814
Fe 0.483 0.839 0.623
Fe 0.831 0.668 0.000
Fe 0.714 0.558 0.201
Fe 0.282 0.440 0.795
Fe 0.181 0.497 0.376
Fe 0.820 0.504 0.621
Fe 0.171 0.335 0.999
Fe 0.048 0.225 0.201
Fe 0.621 0.108 0.796
Fe 0.514 0.164 0.376
Fe 0.153 0.171 0.621
Te 0.076 0.663 0.502
Te 0.258 0.006 0.496
Te 0.408 0.330 0.501
Te 0.592 0.672 0.496
Te 0.742 0.997 0.501
Te 0.925 0.339 0.496
S 0.236 0.847 0.085
S 0.395 0.171 0.110
S 0.938 0.498 0.889
S 0.084 0.825 0.912
S 0.098 0.974 0.304
S 0.613 0.987 0.283
S 0.232 0.695 0.695
S 0.725 0.680 0.714
S 0.569 0.514 0.085
S 0.727 0.838 0.110
S 0.271 0.163 0.889
S 0.430 0.487 0.910
S 0.431 0.640 0.304
S 0.946 0.653 0.283
S 0.570 0.359 0.693
S 0.054 0.349 0.714
S 0.904 0.181 0.085
S 0.061 0.505 0.109
S 0.606 0.831 0.888
S 0.761 0.155 0.913
S 0.764 0.307 0.304
S 0.280 0.320 0.283
S 0.905 0.025 0.694
S 0.386 0.019 0.714
V has 6 S at 2.31–2.51 Å; Fe has 6 Te/S at 2.26–2.63 Å; V–Fe contacts of 2.71 Å.
Volume 16.60 Å³/atom. Energy +3.5 meV/atom.
By those neighbours, the V polyhedra share edges with one another and form chains; the Fe polyhedra share corners, edges and faces with one another and form a three-dimensional network. All the bonds between cations and anions together form a three-dimensional network.

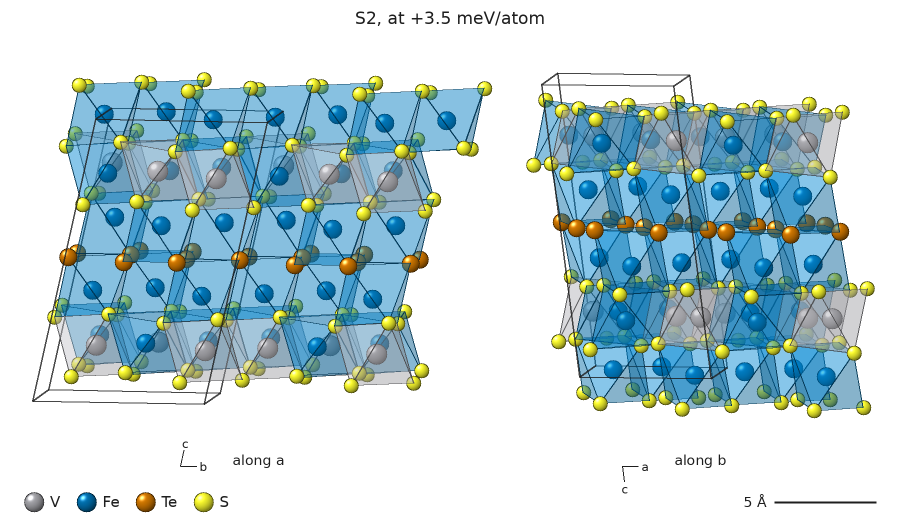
S2, at +3.5 meV/atom, seen along a (left) and along b (right), with its conventional cell outlined. Polyhedra are drawn round V and Fe.

S3, with 51 atoms in the cell that was calculated:
P1; a 6.821, b 8.938, c 14.392, α 90.9, β 98.7, γ 102.2
V 0.524 0.041 0.202
V 0.919 0.994 0.811
V 0.073 0.003 0.189
V 0.586 0.660 0.811
V 0.749 0.674 0.189
V 0.253 0.327 0.811
Fe 0.498 0.000 0.999
Fe 0.483 0.958 0.798
Fe 0.900 0.956 0.623
Fe 0.099 0.045 0.377
Fe 0.165 0.666 0.000
Fe 0.150 0.625 0.798
Fe 0.187 0.711 0.203
Fe 0.567 0.623 0.623
Fe 0.764 0.711 0.377
Fe 0.833 0.337 0.000
Fe 0.816 0.291 0.798
Fe 0.861 0.376 0.204
Fe 0.233 0.289 0.622
Fe 0.405 0.335 0.185
Fe 0.433 0.378 0.376
Te 0.589 0.830 0.497
Te 0.409 0.170 0.503
Te 0.256 0.497 0.498
Te 0.076 0.837 0.503
Te 0.922 0.163 0.497
Te 0.744 0.505 0.503
S 0.706 0.875 0.914
S 0.531 0.207 0.890
S 0.471 0.795 0.110
S 0.292 0.116 0.087
S 0.698 0.075 0.695
S 0.197 0.081 0.716
S 0.304 0.928 0.304
S 0.800 0.921 0.285
S 0.373 0.542 0.914
S 0.197 0.873 0.889
S 0.135 0.461 0.110
S 0.961 0.789 0.087
S 0.365 0.741 0.695
S 0.864 0.747 0.716
S 0.971 0.595 0.306
S 0.471 0.590 0.285
S 0.039 0.210 0.914
S 0.864 0.541 0.889
S 0.800 0.125 0.109
S 0.633 0.458 0.089
S 0.032 0.408 0.695
S 0.530 0.414 0.715
S 0.635 0.257 0.303
S 0.132 0.251 0.285
V has 6 S at 2.31–2.52 Å; Fe has 6 Te/S at 2.26–2.62 Å; V–Fe contacts of 2.70–2.71 Å.
Volume 16.60 Å³/atom. Energy +3.7 meV/atom.
By those neighbours, the V polyhedra share edges with one another and form chains; the Fe polyhedra share corners, edges and faces with one another and form a three-dimensional network. All the bonds between cations and anions together form a three-dimensional network.

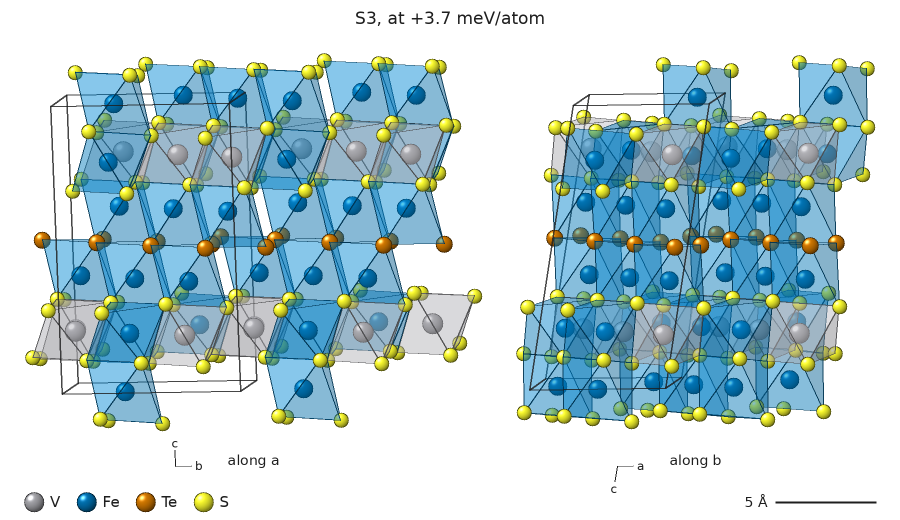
S3, at +3.7 meV/atom, seen along a (left) and along b (right), with its conventional cell outlined. Polyhedra are drawn round V and Fe.

S4, with 17 atoms in the cell that was calculated:
Cm; a 28.641, b 3.333, c 5.948, α 90.0, β 96.2, γ 90.0
V 2a 0.402 0.000 0.518
V 2a 0.097 0.000 0.078
Fe 2a 0.003 0.500 0.506
Fe 2a 0.104 0.500 0.478
Fe 2a 0.191 0.000 0.059
Fe 2a 0.409 0.500 0.920
Fe 2a 0.314 0.500 0.949
Te 2a 0.254 0.500 0.244
Te 2a 0.251 0.000 0.763
S 2a 0.046 0.500 0.174
S 2a 0.058 0.000 0.680
S 2a 0.447 0.500 0.327
S 2a 0.459 0.000 0.821
S 2a 0.155 0.000 0.379
S 2a 0.145 0.500 0.887
S 2a 0.350 0.500 0.618
S 2a 0.360 0.000 0.122
V has 6 S at 2.29–2.52 Å; Fe has 6 Te/S at 2.26–2.62 Å.
Volume 16.60 Å³/atom. Energy +3.8 meV/atom.
By those neighbours, the V polyhedra share edges with one another and form chains; the Fe polyhedra share corners, edges and faces with one another and form a three-dimensional network. All the bonds between cations and anions together form a three-dimensional network.

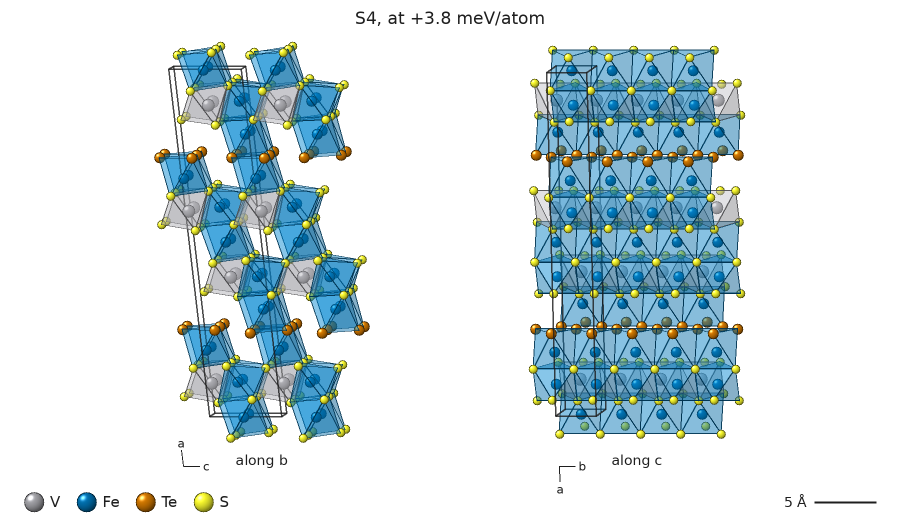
S4, at +3.8 meV/atom, seen along b (left) and along c (right), with its conventional cell outlined. Polyhedra are drawn round V and Fe.

S5, with 17 atoms in the cell that was calculated:
Cm; a 28.588, b 3.314, c 5.829, α 90.0, β 96.0, γ 90.0
V 2a 0.067 0.000 0.068
V 2a 0.378 0.500 0.917
Fe 2a 0.473 0.000 0.497
Fe 2a 0.074 0.500 0.464
Fe 2a 0.371 0.000 0.514
Fe 2a 0.162 0.000 0.044
Fe 2a 0.286 0.500 0.945
Te 2a 0.224 0.500 0.236
Te 2a 0.224 0.000 0.751
S 2a 0.015 0.500 0.160
S 2a 0.028 0.000 0.668
S 2a 0.414 0.500 0.330
S 2a 0.428 0.000 0.816
S 2a 0.126 0.000 0.370
S 2a 0.115 0.500 0.872
S 2a 0.322 0.500 0.609
S 2a 0.332 0.000 0.122
V has 6 S at 2.26–2.52 Å; Fe has 6 Te/S at 2.25–2.60 Å; V–Fe contacts of 2.65 Å.
Volume 16.15 Å³/atom. Energy +4.1 meV/atom.
By those neighbours, the V polyhedra share edges with one another and form chains; the Fe polyhedra share corners, edges and faces with one another and form a three-dimensional network. All the bonds between cations and anions together form a three-dimensional network.

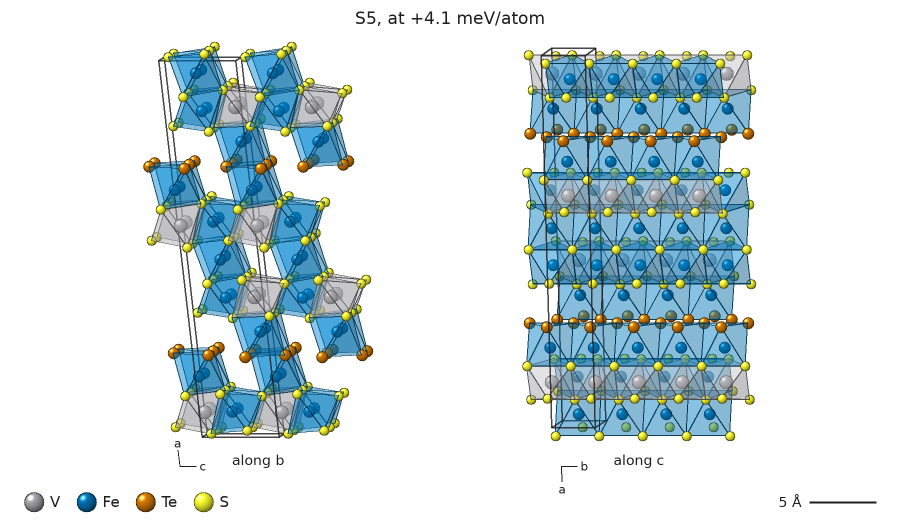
S5, at +4.1 meV/atom, seen along b (left) and along c (right), with its conventional cell outlined. Polyhedra are drawn round V and Fe.

S6, with 51 atoms in the cell that was calculated:
P1; a 6.816, b 8.950, c 14.955, α 73.8, β 78.4, γ 77.7
V 0.955 0.931 0.188
V 0.289 0.598 0.188
V 0.715 0.404 0.811
V 0.608 0.107 0.797
V 0.622 0.265 0.188
V 0.045 0.072 0.810
Fe 0.502 0.001 0.001
Fe 0.382 0.892 0.201
Fe 0.941 0.782 0.794
Fe 0.849 0.831 0.377
Fe 0.386 0.736 0.815
Fe 0.483 0.836 0.624
Fe 0.838 0.668 0.999
Fe 0.716 0.558 0.201
Fe 0.289 0.435 0.795
Fe 0.182 0.498 0.376
Fe 0.822 0.504 0.622
Fe 0.167 0.336 0.999
Fe 0.049 0.225 0.202
Fe 0.515 0.164 0.377
Fe 0.151 0.174 0.621
Te 0.077 0.663 0.503
Te 0.258 0.006 0.497
Te 0.409 0.331 0.502
Te 0.593 0.673 0.497
Te 0.742 0.996 0.502
Te 0.925 0.340 0.495
S 0.237 0.848 0.085
S 0.396 0.171 0.110
S 0.940 0.498 0.888
S 0.093 0.824 0.910
S 0.099 0.974 0.304
S 0.614 0.987 0.284
S 0.236 0.693 0.697
S 0.725 0.681 0.714
S 0.571 0.515 0.085
S 0.730 0.838 0.110
S 0.271 0.162 0.890
S 0.432 0.482 0.912
S 0.432 0.641 0.304
S 0.947 0.654 0.284
S 0.573 0.358 0.694
S 0.056 0.349 0.715
S 0.904 0.181 0.085
S 0.063 0.505 0.110
S 0.606 0.834 0.890
S 0.761 0.153 0.912
S 0.765 0.307 0.304
S 0.281 0.320 0.283
S 0.897 0.033 0.693
S 0.386 0.021 0.714
V has 6 S at 2.30–2.51 Å; Fe has 6 Te/S at 2.25–2.62 Å; V–Fe contacts of 2.71 Å.
Volume 16.59 Å³/atom. Energy +4.7 meV/atom.
By those neighbours, the V polyhedra share edges with one another and form chains; the Fe polyhedra share corners, edges and faces with one another and form a three-dimensional network. All the bonds between cations and anions together form a three-dimensional network.

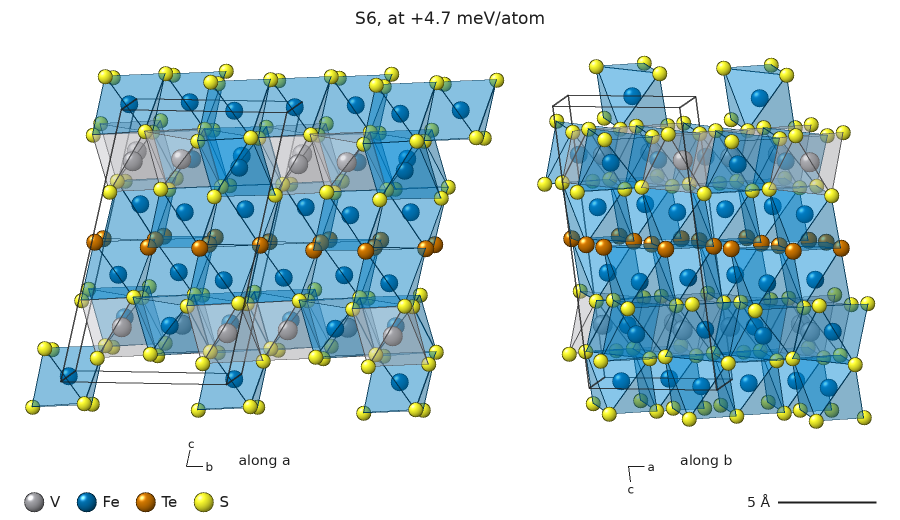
S6, at +4.7 meV/atom, seen along a (left) and along b (right), with its conventional cell outlined. Polyhedra are drawn round V and Fe.

S7, with 34 atoms in the cell that was calculated:
P1; a 5.944, b 6.698, c 14.386, α 83.3, β 83.8, γ 89.8
V 0.476 0.802 0.799
V 0.918 0.955 0.190
V 0.918 0.453 0.190
V 0.065 0.544 0.812
Fe 0.487 0.250 0.001
Fe 0.518 0.201 0.203
Fe 0.936 0.907 0.379
Fe 0.063 0.036 0.816
Fe 0.048 0.095 0.625
Fe 0.492 0.753 0.002
Fe 0.517 0.700 0.204
Fe 0.479 0.315 0.797
Fe 0.936 0.406 0.379
Fe 0.045 0.594 0.623
Te 0.751 0.125 0.504
Te 0.231 0.876 0.498
Te 0.751 0.625 0.504
Te 0.231 0.376 0.498
S 0.822 0.230 0.087
S 0.315 0.973 0.112
S 0.664 0.027 0.890
S 0.170 0.763 0.914
S 0.615 0.925 0.306
S 0.108 0.180 0.286
S 0.371 0.077 0.699
S 0.871 0.817 0.716
S 0.823 0.730 0.088
S 0.316 0.473 0.112
S 0.671 0.532 0.892
S 0.168 0.273 0.912
S 0.616 0.424 0.306
S 0.108 0.679 0.286
S 0.369 0.584 0.695
S 0.874 0.326 0.716
V has 6 S at 2.30–2.51 Å; Fe has 6 Te/S at 2.26–2.62 Å; V–Fe contacts of 2.71 Å.
Volume 16.63 Å³/atom. Energy +4.8 meV/atom.
By those neighbours, the V polyhedra share edges with one another and form chains; the Fe polyhedra share corners, edges and faces with one another and form a three-dimensional network. All the bonds between cations and anions together form a three-dimensional network.

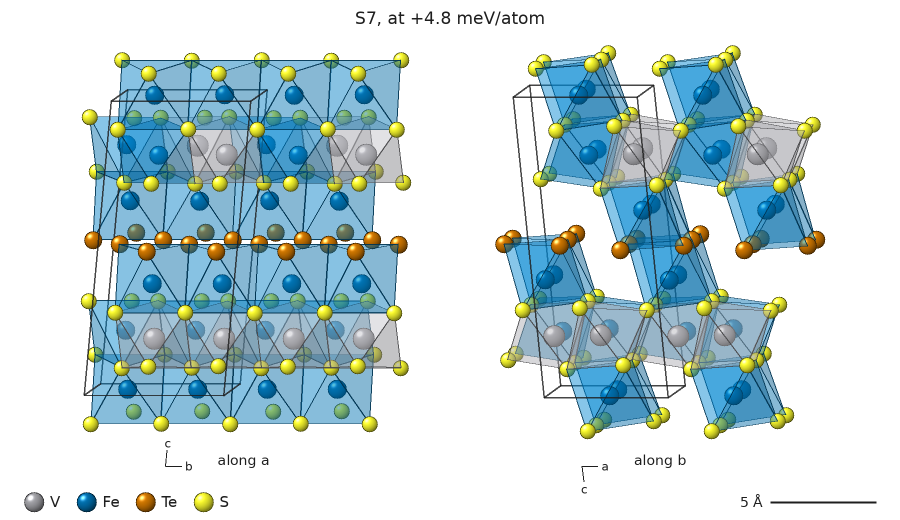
S7, at +4.8 meV/atom, seen along a (left) and along b (right), with its conventional cell outlined. Polyhedra are drawn round V and Fe.

S8, with 34 atoms in the cell that was calculated:
P1; a 6.697, b 6.820, c 14.383, α 81.3, β 83.3, γ 60.6
V 0.561 0.485 0.799
V 0.021 0.069 0.811
V 0.494 0.925 0.189
V 0.993 0.925 0.189
Fe 0.504 0.500 0.002
Fe 0.940 0.524 0.203
Fe 0.070 0.051 0.623
Fe 0.436 0.943 0.378
Fe 0.006 0.494 0.000
Fe 0.050 0.483 0.796
Fe 0.440 0.525 0.203
Fe 0.571 0.056 0.624
Fe 0.527 0.073 0.815
Fe 0.938 0.943 0.378
Te 0.760 0.239 0.497
Te 0.748 0.759 0.503
Te 0.259 0.238 0.498
Te 0.248 0.757 0.504
S 0.697 0.178 0.914
S 0.691 0.676 0.891
S 0.814 0.323 0.112
S 0.817 0.828 0.087
S 0.885 0.374 0.695
S 0.381 0.879 0.715
S 0.615 0.623 0.306
S 0.124 0.115 0.285
S 0.190 0.174 0.911
S 0.195 0.674 0.891
S 0.315 0.323 0.111
S 0.316 0.831 0.087
S 0.389 0.379 0.698
S 0.887 0.880 0.716
S 0.116 0.623 0.306
S 0.624 0.115 0.285
V has 6 S at 2.31–2.51 Å; Fe has 6 Te/S at 2.26–2.64 Å; V–Fe contacts of 2.71 Å.
Volume 16.62 Å³/atom. Energy +5.0 meV/atom.
By those neighbours, the V polyhedra share edges with one another and form chains; the Fe polyhedra share corners, edges and faces with one another and form a three-dimensional network. All the bonds between cations and anions together form a three-dimensional network.

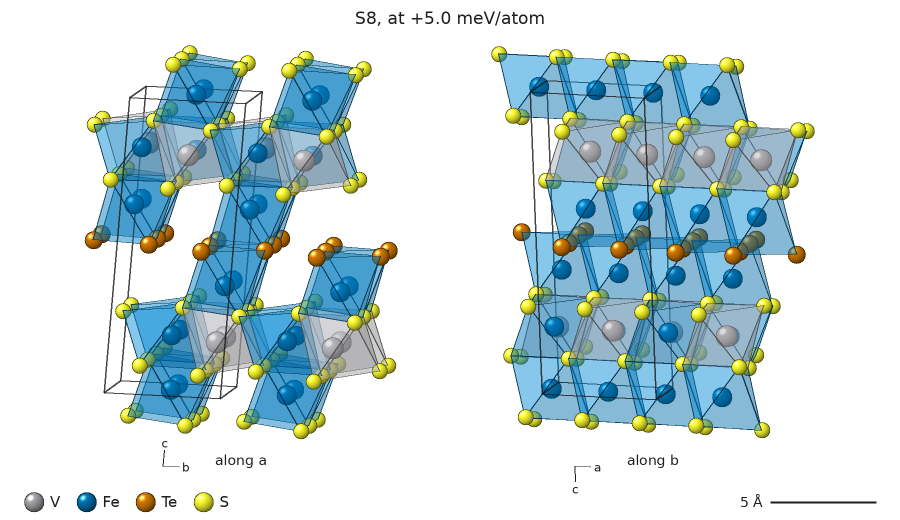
S8, at +5.0 meV/atom, seen along a (left) and along b (right), with its conventional cell outlined. Polyhedra are drawn round V and Fe.

S9, with 51 atoms in the cell that was calculated:
P1; a 6.814, b 8.939, c 14.953, α 73.8, β 78.4, γ 77.7
V 0.942 0.773 0.798
V 0.956 0.931 0.188
V 0.379 0.738 0.810
V 0.288 0.599 0.188
V 0.713 0.403 0.810
V 0.047 0.072 0.811
Fe 0.499 0.003 0.000
Fe 0.383 0.891 0.202
Fe 0.847 0.830 0.376
Fe 0.484 0.839 0.621
Fe 0.833 0.667 0.001
Fe 0.716 0.563 0.203
Fe 0.283 0.447 0.797
Fe 0.179 0.497 0.376
Fe 0.819 0.503 0.622
Fe 0.169 0.333 0.000
Fe 0.057 0.224 0.204
Fe 0.622 0.109 0.797
Fe 0.518 0.165 0.374
Fe 0.618 0.262 0.184
Fe 0.152 0.171 0.621
Te 0.075 0.662 0.502
Te 0.258 0.006 0.496
Te 0.408 0.330 0.501
Te 0.591 0.672 0.497
Te 0.742 0.996 0.502
Te 0.923 0.339 0.495
S 0.237 0.848 0.086
S 0.395 0.170 0.110
S 0.938 0.498 0.889
S 0.094 0.820 0.912
S 0.099 0.972 0.305
S 0.614 0.982 0.284
S 0.231 0.697 0.694
S 0.720 0.682 0.715
S 0.570 0.518 0.087
S 0.730 0.839 0.109
S 0.273 0.164 0.888
S 0.431 0.488 0.913
S 0.429 0.641 0.305
S 0.946 0.653 0.284
S 0.568 0.361 0.695
S 0.054 0.349 0.715
S 0.910 0.179 0.087
S 0.062 0.504 0.110
S 0.605 0.830 0.890
S 0.765 0.154 0.913
S 0.765 0.307 0.302
S 0.276 0.321 0.285
S 0.903 0.025 0.695
S 0.388 0.015 0.715
V has 6 S at 2.31–2.51 Å; Fe has 6 Te/S at 2.25–2.62 Å; V–Fe contacts of 2.71 Å.
Volume 16.57 Å³/atom. Energy +5.2 meV/atom.
By those neighbours, the V polyhedra share edges with one another and form isolated groups and sheets; the Fe polyhedra share corners, edges and faces with one another and form a three-dimensional network. All the bonds between cations and anions together form a three-dimensional network.

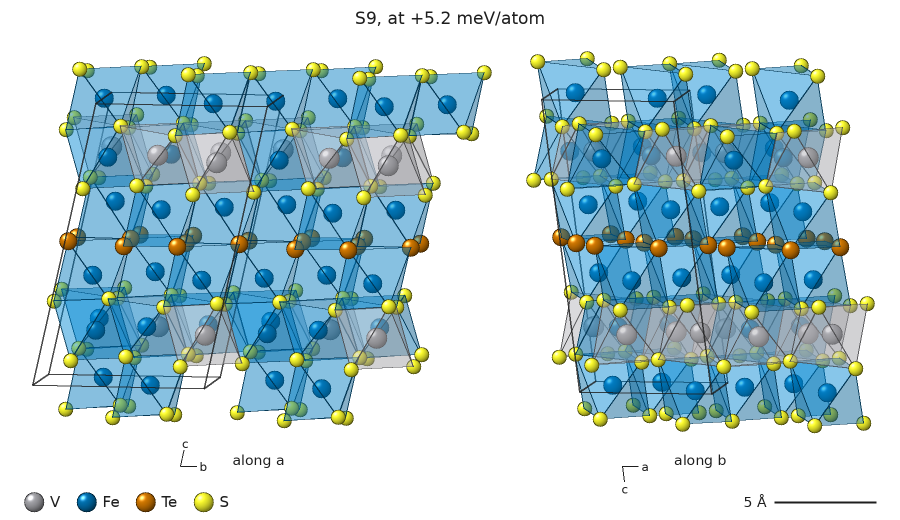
S9, at +5.2 meV/atom, seen along a (left) and along b (right), with its conventional cell outlined. Polyhedra are drawn round V and Fe.

S10, with 51 atoms in the cell that was calculated:
P1; a 6.813, b 8.940, c 14.956, α 73.8, β 78.4, γ 77.7
V 0.939 0.782 0.795
V 0.958 0.933 0.186
V 0.291 0.599 0.186
V 0.622 0.101 0.796
V 0.626 0.266 0.186
V 0.049 0.072 0.808
Fe 0.503 0.003 0.999
Fe 0.384 0.893 0.200
Fe 0.518 0.166 0.375
Fe 0.370 0.743 0.811
Fe 0.157 0.173 0.619
Fe 0.837 0.667 0.999
Fe 0.718 0.559 0.199
Fe 0.274 0.441 0.791
Fe 0.850 0.832 0.375
Fe 0.719 0.397 0.812
Fe 0.484 0.840 0.621
Fe 0.175 0.340 0.996
Fe 0.052 0.226 0.200
Fe 0.185 0.499 0.375
Fe 0.818 0.505 0.622
Te 0.744 0.998 0.500
Te 0.928 0.341 0.494
Te 0.077 0.664 0.501
Te 0.260 0.008 0.493
Te 0.413 0.331 0.501
Te 0.592 0.674 0.495
S 0.239 0.849 0.084
S 0.399 0.173 0.108
S 0.940 0.502 0.886
S 0.088 0.824 0.910
S 0.768 0.309 0.302
S 0.283 0.322 0.282
S 0.904 0.030 0.691
S 0.390 0.020 0.713
S 0.572 0.516 0.083
S 0.732 0.839 0.108
S 0.276 0.162 0.887
S 0.427 0.488 0.906
S 0.100 0.975 0.303
S 0.616 0.988 0.281
S 0.227 0.698 0.693
S 0.723 0.687 0.712
S 0.908 0.184 0.083
S 0.065 0.506 0.108
S 0.604 0.832 0.888
S 0.766 0.148 0.911
S 0.435 0.642 0.303
S 0.949 0.655 0.282
S 0.570 0.356 0.695
S 0.058 0.347 0.712
V has 6 S at 2.31–2.53 Å; Fe has 6 Te/S at 2.26–2.62 Å; V–Fe contacts of 2.71 Å; V–V contacts of 2.90 Å.
Volume 16.57 Å³/atom. Energy +5.7 meV/atom.
By those neighbours, the V polyhedra share edges with one another and form chains; the Fe polyhedra share corners, edges and faces with one another and form a three-dimensional network. All the bonds between cations and anions together form a three-dimensional network.

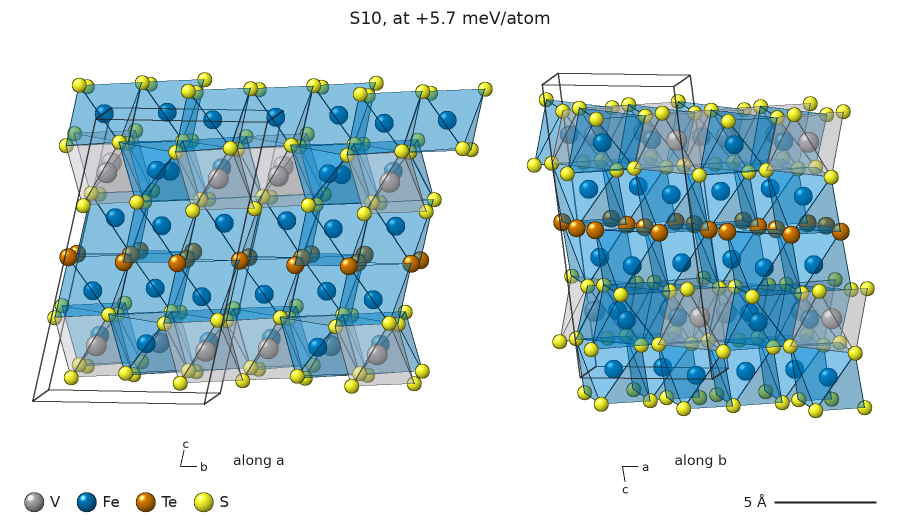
S10, at +5.7 meV/atom, seen along a (left) and along b (right), with its conventional cell outlined. Polyhedra are drawn round V and Fe.

S11, with 51 atoms in the cell that was calculated:
Cm; a 32.108, b 3.330, c 17.811, α 90.0, β 117.8, γ 90.0
V 2a 0.916 0.500 0.778
V 2a 0.111 0.000 0.428
V 2a 0.422 0.500 0.917
V 2a 0.916 0.500 0.445
V 2a 0.611 0.500 0.096
V 2a 0.916 0.500 0.110
Fe 2a 0.017 0.500 0.507
Fe 2a 0.118 0.500 0.566
Fe 2a 0.205 0.000 0.484
Fe 2a 0.327 0.500 0.860
Fe 2a 0.018 0.500 0.175
Fe 2a 0.618 0.000 0.233
Fe 2a 0.705 0.500 0.151
Fe 2a 0.924 0.000 0.584
Fe 2a 0.829 0.000 0.531
Fe 2a 0.018 0.500 0.842
Fe 2a 0.119 0.500 0.905
Fe 2a 0.203 0.000 0.815
Fe 2a 0.108 0.000 0.756
Fe 2a 0.923 0.000 0.248
Fe 2a 0.828 0.000 0.195
Te 2a 0.268 0.500 0.588
Te 2a 0.265 0.000 0.758
Te 2a 0.768 0.000 0.254
Te 2a 0.765 0.500 0.426
Te 2a 0.268 0.500 0.920
Te 2a 0.764 0.500 0.090
S 2a 0.060 0.500 0.426
S 2a 0.072 0.000 0.600
S 2a 0.962 0.000 0.746
S 2a 0.973 0.500 0.920
S 2a 0.169 0.000 0.567
S 2a 0.159 0.500 0.727
S 2a 0.364 0.500 0.777
S 2a 0.875 0.500 0.620
S 2a 0.560 0.000 0.093
S 2a 0.072 0.000 0.269
S 2a 0.961 0.000 0.410
S 2a 0.974 0.500 0.584
S 2a 0.670 0.500 0.235
S 2a 0.159 0.500 0.396
S 2a 0.864 0.000 0.444
S 2a 0.874 0.500 0.284
S 2a 0.061 0.500 0.764
S 2a 0.072 0.000 0.938
S 2a 0.961 0.000 0.076
S 2a 0.973 0.500 0.249
S 2a 0.168 0.000 0.899
S 2a 0.659 0.000 0.064
S 2a 0.864 0.000 0.108
S 2a 0.375 0.000 0.949
V has 6 S at 2.29–2.54 Å; Fe has 6 Te/S at 2.25–2.64 Å; V–Fe contacts of 2.70–2.71 Å.
Volume 16.52 Å³/atom. Energy +6.2 meV/atom.
By those neighbours, the V polyhedra share edges with one another and form chains; the Fe polyhedra share corners, edges and faces with one another and form a three-dimensional network. All the bonds between cations and anions together form a three-dimensional network.

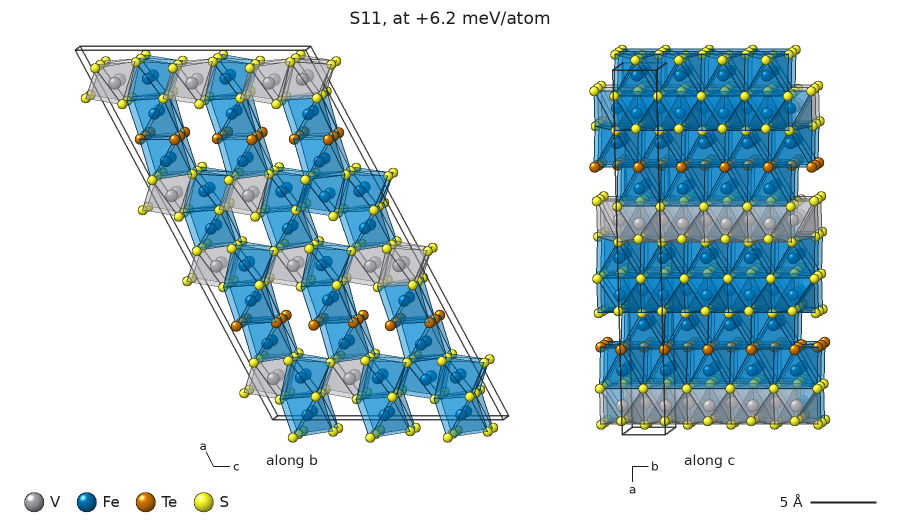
S11, at +6.2 meV/atom, seen along b (left) and along c (right), with its conventional cell outlined. Polyhedra are drawn round V and Fe.

S12, with 51 atoms in the cell that was calculated:
P1; a 6.831, b 8.955, c 14.921, α 73.8, β 78.4, γ 77.7
V 0.861 0.775 0.797
V 0.535 0.266 0.188
V 0.411 0.005 0.998
V 0.865 0.934 0.188
V 0.620 0.408 0.810
V 0.200 0.597 0.187
Fe 0.086 0.331 0.999
Fe 0.959 0.226 0.201
Fe 0.427 0.165 0.377
Fe 0.286 0.739 0.814
Fe 0.396 0.841 0.623
Fe 0.293 0.892 0.201
Fe 0.190 0.442 0.795
Fe 0.761 0.832 0.377
Fe 0.732 0.506 0.622
Fe 0.741 0.670 0.000
Fe 0.627 0.558 0.201
Fe 0.521 0.112 0.795
Fe 0.093 0.499 0.376
Fe 0.958 0.066 0.814
Fe 0.064 0.171 0.623
Te 0.988 0.664 0.503
Te 0.171 0.007 0.496
Te 0.320 0.331 0.502
Te 0.505 0.674 0.496
Te 0.655 0.998 0.502
Te 0.836 0.341 0.496
S 0.815 0.183 0.084
S 0.973 0.504 0.109
S 0.848 0.499 0.889
S 0.668 0.156 0.911
S 0.677 0.308 0.304
S 0.193 0.321 0.283
S 0.144 0.697 0.695
S 0.636 0.683 0.715
S 0.149 0.850 0.085
S 0.311 0.171 0.109
S 0.182 0.162 0.890
S 0.001 0.817 0.914
S 0.010 0.976 0.304
S 0.526 0.988 0.283
S 0.479 0.363 0.693
S 0.962 0.351 0.715
S 0.481 0.515 0.085
S 0.638 0.842 0.108
S 0.517 0.832 0.890
S 0.339 0.485 0.911
S 0.343 0.641 0.304
S 0.859 0.656 0.282
S 0.812 0.026 0.696
S 0.301 0.019 0.714
V has 6 S at 2.29–2.54 Å; Fe has 6 Te/S at 2.27–2.63 Å; V–Fe contacts of 2.69–2.71 Å.
Volume 16.60 Å³/atom. Energy +6.6 meV/atom.
By those neighbours, the V polyhedra share corners and edges with one another and form sheets; the Fe polyhedra share corners, edges and faces with one another and form a three-dimensional network. All the bonds between cations and anions together form a three-dimensional network.

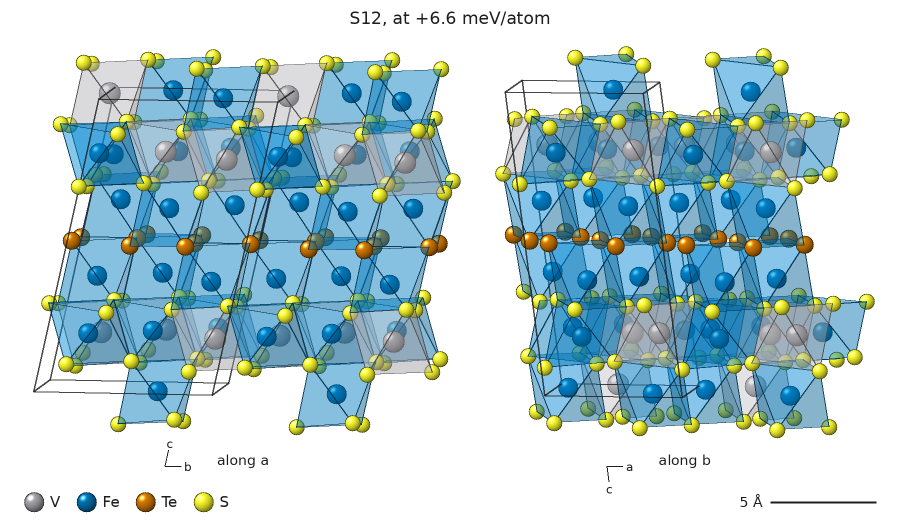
S12, at +6.6 meV/atom, seen along a (left) and along b (right), with its conventional cell outlined. Polyhedra are drawn round V and Fe.

S13, with 51 atoms in the cell that was calculated:
P-1; a 6.817, b 8.959, c 14.943, α 73.8, β 78.5, γ 77.9
V 2i 0.612 0.604 0.298
V 2i 0.622 0.765 0.689
V 2i 0.291 0.091 0.689
Fe 2i 0.163 0.833 0.501
Fe 2i 0.051 0.728 0.705
Fe 2i 0.514 0.663 0.878
Fe 2i 0.036 0.576 0.315
Fe 2i 0.149 0.671 0.124
Fe 1h 0.500 0.500 0.500
Fe 2i 0.713 0.060 0.703
Fe 2i 0.180 0.997 0.877
Te 2i 0.742 0.495 0.003
Te 2i 0.924 0.838 0.997
Te 2i 0.408 0.829 0.003
S 2i 0.904 0.681 0.589
S 2i 0.063 0.005 0.610
S 2i 0.605 0.330 0.389
S 2i 0.751 0.658 0.413
S 2i 0.763 0.808 0.806
S 2i 0.280 0.819 0.785
S 2i 0.898 0.527 0.196
S 2i 0.391 0.512 0.215
S 2i 0.573 0.013 0.586
S 2i 0.727 0.337 0.610
S 2i 0.429 0.143 0.804
S 2i 0.948 0.149 0.784
V has 6 S at 2.31–2.52 Å; Fe has 6 Te/S at 2.27–2.63 Å.
Volume 16.61 Å³/atom. Energy +6.7 meV/atom.
By those neighbours, the V polyhedra share edges with one another and form chains; the Fe polyhedra share corners, edges and faces with one another and form a three-dimensional network. All the bonds between cations and anions together form a three-dimensional network.

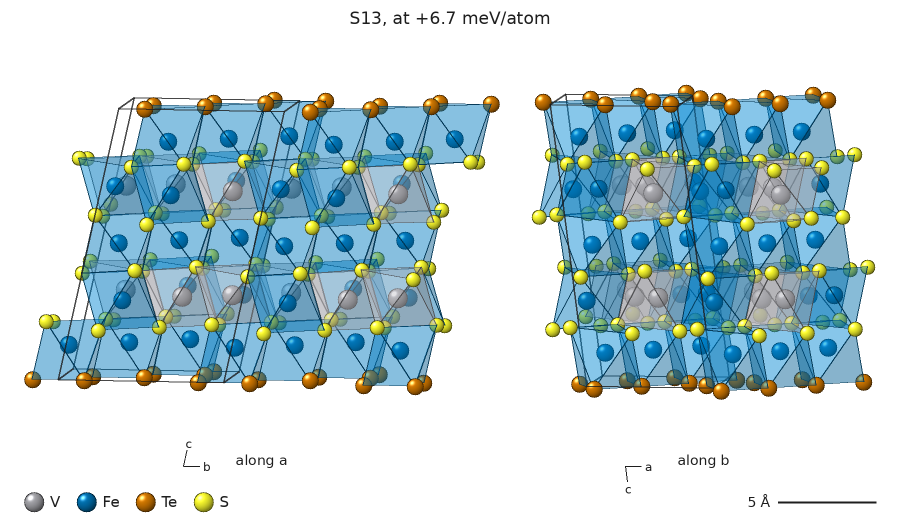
S13, at +6.7 meV/atom, seen along a (left) and along b (right), with its conventional cell outlined. Polyhedra are drawn round V and Fe.

S14, with 51 atoms in the cell that was calculated:
P-1; a 6.820, b 8.961, c 14.943, α 73.8, β 78.5, γ 77.9
V 2i 0.221 0.063 0.702
V 2i 0.123 0.758 0.689
V 2i 0.545 0.569 0.311
Fe 2i 0.336 0.166 0.500
Fe 2i 0.684 0.995 0.876
Fe 2i 0.798 0.091 0.685
Fe 2i 0.546 0.726 0.703
Fe 2i 0.116 0.605 0.296
Fe 2i 0.014 0.664 0.877
Fe 2i 0.654 0.669 0.123
Fe 1g 0.000 0.500 0.500
Te 2i 0.910 0.828 0.004
Te 2i 0.242 0.496 0.003
Te 2i 0.426 0.837 0.998
S 2i 0.083 0.009 0.587
S 2i 0.230 0.336 0.610
S 2i 0.935 0.140 0.804
S 2i 0.442 0.154 0.785
S 2i 0.405 0.679 0.586
S 2i 0.560 0.003 0.611
S 2i 0.104 0.328 0.391
S 2i 0.262 0.652 0.411
S 2i 0.263 0.810 0.804
S 2i 0.781 0.815 0.785
S 2i 0.404 0.525 0.195
S 2i 0.887 0.514 0.215
V has 6 S at 2.31–2.51 Å; Fe has 6 Te/S at 2.27–2.63 Å; V–Fe contacts of 2.70 Å.
Volume 16.62 Å³/atom. Energy +6.7 meV/atom.

S15, with 51 atoms in the cell that was calculated:
P-1; a 6.819, b 8.960, c 14.943, α 73.8, β 78.5, γ 77.9
V 2i 0.945 0.770 0.798
V 2i 0.288 0.598 0.189
V 2i 0.957 0.925 0.189
Fe 2i 0.827 0.667 0.001
Fe 2i 0.718 0.562 0.204
Fe 2i 0.848 0.830 0.378
Fe 2i 0.367 0.743 0.815
Fe 2i 0.483 0.838 0.624
Fe 2i 0.180 0.497 0.377
Fe 1d 0.500 0.000 0.000
Fe 2i 0.380 0.893 0.203
Te 2i 0.076 0.661 0.504
Te 2i 0.258 0.005 0.497
Te 2i 0.408 0.329 0.502
S 2i 0.570 0.514 0.089
S 2i 0.729 0.838 0.110
S 2i 0.430 0.642 0.306
S 2i 0.946 0.653 0.285
S 2i 0.231 0.693 0.696
S 2i 0.724 0.679 0.715
S 2i 0.917 0.176 0.087
S 2i 0.063 0.504 0.110
S 2i 0.605 0.830 0.889
S 2i 0.761 0.154 0.914
S 2i 0.096 0.977 0.305
S 2i 0.615 0.982 0.285
V has 6 S at 2.31–2.52 Å; Fe has 6 Te/S at 2.27–2.63 Å; V–Fe contacts of 2.70 Å.
Volume 16.62 Å³/atom. Energy +6.8 meV/atom.

S16, with 51 atoms in the cell that was calculated:
P1; a 6.814, b 8.939, c 14.947, α 73.9, β 78.5, γ 77.8
V 0.224 0.562 0.702
V 0.781 0.441 0.298
V 0.787 0.597 0.689
V 0.119 0.263 0.689
V 0.541 0.070 0.311
V 0.453 0.932 0.689
Fe 0.333 0.670 0.498
Fe 0.683 0.495 0.878
Fe 0.209 0.404 0.315
Fe 0.317 0.506 0.124
Fe 0.664 0.332 0.500
Fe 0.544 0.226 0.703
Fe 0.112 0.105 0.296
Fe 0.014 0.165 0.878
Fe 0.653 0.170 0.124
Fe 0.999 0.001 0.499
Fe 0.882 0.888 0.703
Fe 0.441 0.777 0.296
Fe 0.347 0.832 0.878
Fe 0.880 0.733 0.315
Fe 0.985 0.836 0.124
Te 0.909 0.329 0.004
Te 0.091 0.672 0.997
Te 0.242 0.996 0.003
Te 0.426 0.338 0.998
Te 0.576 0.663 0.003
Te 0.757 0.006 0.997
S 0.073 0.516 0.587
S 0.228 0.836 0.611
S 0.768 0.165 0.389
S 0.923 0.483 0.414
S 0.936 0.638 0.805
S 0.446 0.653 0.785
S 0.065 0.361 0.196
S 0.557 0.347 0.215
S 0.400 0.181 0.586
S 0.560 0.505 0.610
S 0.102 0.830 0.391
S 0.260 0.150 0.412
S 0.263 0.310 0.805
S 0.779 0.320 0.784
S 0.400 0.028 0.194
S 0.884 0.017 0.215
S 0.735 0.847 0.586
S 0.893 0.170 0.610
S 0.440 0.497 0.389
S 0.590 0.822 0.411
S 0.598 0.974 0.805
S 0.113 0.986 0.784
S 0.733 0.692 0.197
S 0.222 0.684 0.214
V has 6 S at 2.29–2.54 Å; Fe has 6 Te/S at 2.27–2.63 Å; V–Fe contacts of 2.70 Å.
Volume 16.57 Å³/atom. Energy +6.8 meV/atom.

S17, with 51 atoms in the cell that was calculated:
P1; a 6.822, b 8.953, c 14.942, α 73.8, β 78.5, γ 78.0
V 0.057 0.729 0.704
V 0.613 0.606 0.301
V 0.615 0.770 0.692
V 0.380 0.238 0.313
V 0.292 0.099 0.692
V 0.711 0.911 0.314
Fe 0.168 0.837 0.502
Fe 0.516 0.665 0.880
Fe 0.036 0.579 0.318
Fe 0.150 0.674 0.127
Fe 0.499 0.499 0.504
Fe 0.393 0.391 0.707
Fe 0.951 0.274 0.298
Fe 0.851 0.334 0.878
Fe 0.950 0.440 0.687
Fe 0.488 0.339 0.125
Fe 0.838 0.171 0.502
Fe 0.721 0.058 0.706
Fe 0.288 0.943 0.300
Fe 0.181 0.000 0.880
Fe 0.821 0.005 0.125
Te 0.743 0.498 0.006
Te 0.925 0.841 0.000
Te 0.077 0.164 0.005
Te 0.260 0.507 0.000
Te 0.409 0.832 0.006
Te 0.593 0.174 0.000
S 0.902 0.691 0.590
S 0.066 0.005 0.613
S 0.606 0.333 0.392
S 0.751 0.660 0.416
S 0.769 0.807 0.807
S 0.279 0.821 0.787
S 0.899 0.529 0.199
S 0.392 0.515 0.218
S 0.241 0.348 0.592
S 0.394 0.674 0.613
S 0.938 0.999 0.393
S 0.098 0.322 0.413
S 0.102 0.478 0.806
S 0.611 0.491 0.787
S 0.238 0.194 0.197
S 0.722 0.184 0.218
S 0.572 0.018 0.589
S 0.730 0.339 0.612
S 0.273 0.665 0.392
S 0.429 0.990 0.416
S 0.436 0.139 0.809
S 0.950 0.151 0.787
S 0.572 0.859 0.198
S 0.053 0.854 0.218
V has 6 S at 2.31–2.52 Å; Fe has 6 Te/S at 2.27–2.63 Å; V–Fe contacts of 2.70–2.71 Å.
Volume 16.62 Å³/atom. Energy +6.9 meV/atom.

S86, with 34 atoms in the cell that was calculated:
P1; a 5.736, b 6.811, c 14.758, α 83.2, β 89.1, γ 90.0
V 0.323 0.885 0.424
V 0.327 0.782 0.853
V 0.324 0.565 0.629
V 0.325 0.285 0.853
Fe 0.325 0.116 0.638
Fe 0.341 0.991 0.008
Fe 0.816 0.908 0.449
Fe 0.316 0.156 0.259
Fe 0.827 0.788 0.822
Fe 0.327 0.427 0.447
Fe 0.341 0.496 0.011
Fe 0.833 0.376 0.435
Fe 0.316 0.702 0.262
Fe 0.820 0.292 0.832
Te 0.570 0.954 0.161
Te 0.099 0.217 0.105
Te 0.551 0.453 0.170
Te 0.101 0.720 0.107
S 0.119 0.819 0.708
S 0.066 0.020 0.904
S 0.587 0.752 0.968
S 0.569 0.157 0.373
S 0.088 0.123 0.504
S 0.537 0.859 0.568
S 0.057 0.920 0.307
S 0.566 0.056 0.773
S 0.085 0.325 0.709
S 0.065 0.521 0.906
S 0.581 0.255 0.970
S 0.592 0.663 0.371
S 0.059 0.633 0.508
S 0.587 0.359 0.570
S 0.105 0.416 0.310
S 0.560 0.553 0.769
V has 6 S at 2.27–2.53 Å; Fe has 6 Te/S at 2.22–2.65 Å.
Volume 16.84 Å³/atom. Energy +15.4 meV/atom.
By those neighbours, the V polyhedra share edges with one another and form chains; the Fe polyhedra share corners, edges and faces with one another and form a three-dimensional network. All the bonds between cations and anions together form a three-dimensional network.

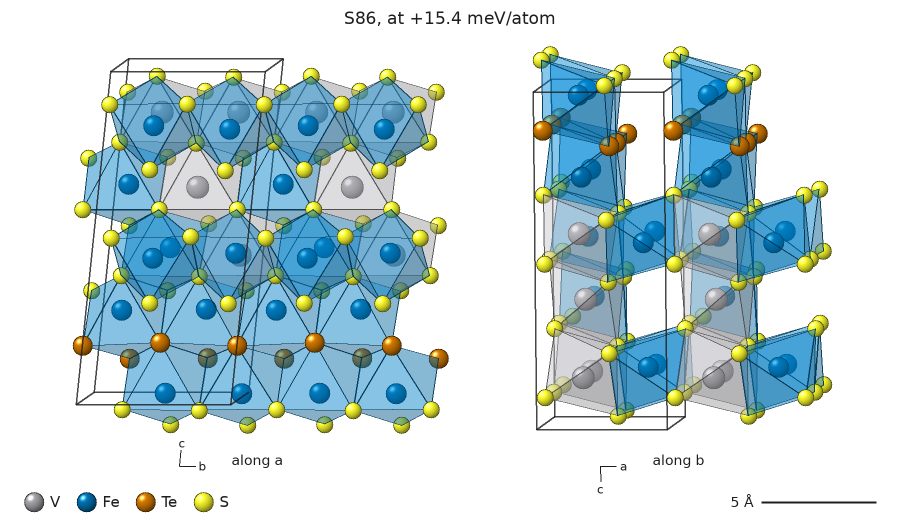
S86, at +15.4 meV/atom, seen along a (left) and along b (right), with its conventional cell outlined. Polyhedra are drawn round V and Fe.

S172, with 34 atoms in the cell that was calculated:
P1; a 6.788, b 6.817, c 14.471, α 82.7, β 83.1, γ 60.2
V 0.582 0.496 0.797
V 0.010 0.064 0.798
V 0.491 0.933 0.193
V 0.552 0.028 0.807
Fe 0.502 0.490 0.005
Fe 0.960 0.502 0.209
Fe 0.014 0.993 0.000
Fe 0.450 0.949 0.378
Fe 0.019 0.484 0.001
Fe 0.007 0.494 0.790
Fe 0.441 0.513 0.208
Fe 0.569 0.054 0.627
Fe 0.997 0.929 0.196
Fe 0.920 0.951 0.379
Te 0.710 0.261 0.498
Te 0.747 0.759 0.503
Te 0.284 0.254 0.497
Te 0.218 0.824 0.502
S 0.688 0.176 0.907
S 0.693 0.668 0.901
S 0.824 0.313 0.108
S 0.826 0.811 0.094
S 0.882 0.363 0.687
S 0.390 0.876 0.715
S 0.620 0.622 0.304
S 0.130 0.117 0.293
S 0.191 0.174 0.900
S 0.195 0.675 0.890
S 0.320 0.316 0.110
S 0.331 0.816 0.093
S 0.386 0.370 0.710
S 0.888 0.871 0.709
S 0.117 0.622 0.309
S 0.621 0.122 0.285
V has 6 S at 2.29–2.56 Å; Fe has 5 or 6 Te/S at 2.26–2.61 Å; V–Fe contacts of 2.58–2.66 Å; Te–Te contacts of 2.92–3.16 Å.
Volume 16.92 Å³/atom. Energy +20.8 meV/atom.
By those neighbours, the V polyhedra share edges with one another and form isolated groups and sheets; the Fe polyhedra share corners, edges and faces with one another and form a three-dimensional network. All the bonds between cations and anions together form a three-dimensional network.

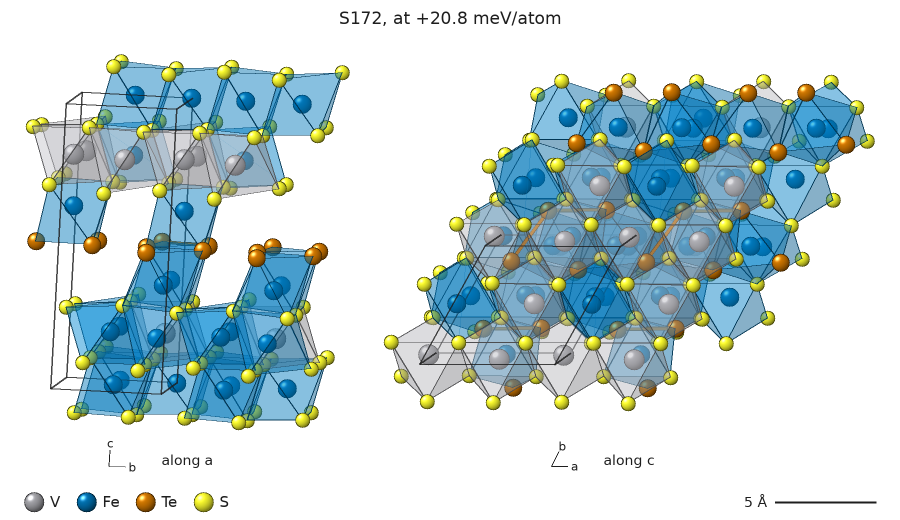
S172, at +20.8 meV/atom, seen along a (left) and along c (right), with its conventional cell outlined. Polyhedra are drawn round V and Fe.

S192, with 51 atoms in the cell that was calculated:
P1; a 6.835, b 8.970, c 15.146, α 73.6, β 78.1, γ 78.3
V 0.922 0.773 0.794
V 0.951 0.926 0.197
V 0.289 0.587 0.190
V 0.706 0.415 0.802
V 0.615 0.265 0.191
V 0.053 0.079 0.804
Fe 0.504 0.002 0.002
Fe 0.375 0.899 0.208
Fe 0.832 0.832 0.381
Fe 0.413 0.728 0.812
Fe 0.477 0.842 0.625
Fe 0.839 0.663 0.999
Fe 0.721 0.551 0.202
Fe 0.282 0.431 0.794
Fe 0.194 0.490 0.374
Fe 0.988 0.991 0.001
Fe 0.167 0.337 0.000
Fe 0.052 0.220 0.206
Fe 0.618 0.106 0.792
Fe 0.512 0.163 0.378
Fe 0.155 0.172 0.622
Te 0.051 0.645 0.501
Te 0.253 0.004 0.497
Te 0.413 0.328 0.501
Te 0.552 0.690 0.494
Te 0.738 0.000 0.502
Te 0.928 0.354 0.504
S 0.241 0.843 0.093
S 0.396 0.170 0.112
S 0.937 0.497 0.886
S 0.098 0.816 0.903
S 0.092 0.971 0.311
S 0.610 0.986 0.285
S 0.230 0.694 0.701
S 0.724 0.682 0.709
S 0.571 0.512 0.087
S 0.735 0.838 0.109
S 0.262 0.153 0.900
S 0.432 0.478 0.909
S 0.437 0.640 0.301
S 0.945 0.651 0.288
S 0.568 0.358 0.695
S 0.055 0.343 0.717
S 0.901 0.182 0.091
S 0.062 0.503 0.111
S 0.605 0.832 0.894
S 0.757 0.159 0.905
S 0.765 0.304 0.305
S 0.279 0.314 0.285
S 0.903 0.026 0.692
S 0.387 0.023 0.713
V has 6 S at 2.26–2.56 Å; Fe has 6 Te/S at 2.26–2.66 Å; V–Fe contacts of 2.64–2.70 Å; Te–Te contacts of 2.89–3.13 Å.
Volume 16.89 Å³/atom. Energy +21.3 meV/atom.
By those neighbours, the V polyhedra share edges with one another and form chains; the Fe polyhedra share corners, edges and faces with one another and form a three-dimensional network. All the bonds between cations and anions together form a three-dimensional network.

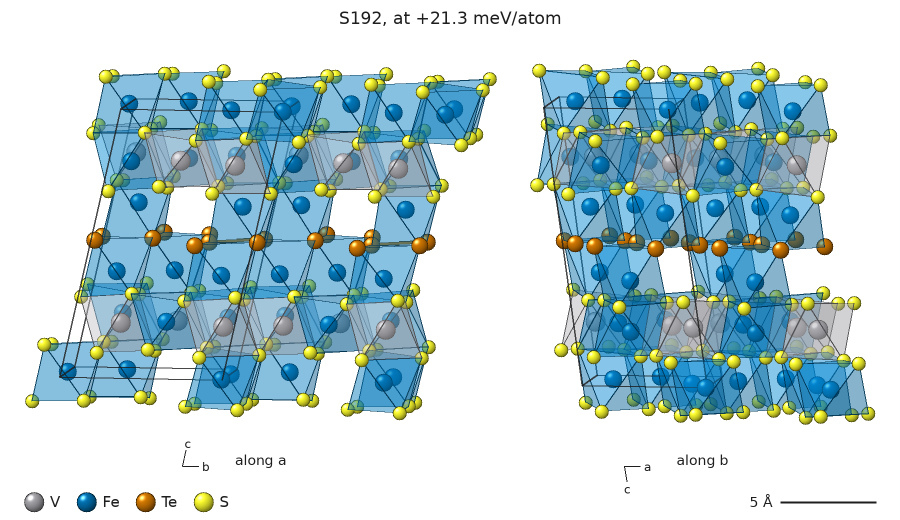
S192, at +21.3 meV/atom, seen along a (left) and along b (right), with its conventional cell outlined. Polyhedra are drawn round V and Fe.

S226, with 34 atoms in the cell that was calculated:
P1; a 5.926, b 6.755, c 14.530, α 83.4, β 84.7, γ 89.9
V 0.071 0.642 0.806
V 0.952 0.547 0.196
V 0.081 0.143 0.805
V 0.918 0.039 0.204
Fe 0.507 0.837 0.000
Fe 0.490 0.893 0.793
Fe 0.509 0.285 0.208
Fe 0.061 0.202 0.622
Fe 0.951 0.499 0.375
Fe 0.508 0.350 0.000
Fe 0.484 0.399 0.794
Fe 0.511 0.796 0.208
Fe 0.054 0.675 0.622
Fe 0.001 0.093 0.003
Te 0.250 0.471 0.496
Te 0.765 0.233 0.501
Te 0.172 0.969 0.496
Te 0.755 0.695 0.502
S 0.182 0.863 0.908
S 0.683 0.622 0.888
S 0.317 0.066 0.106
S 0.824 0.816 0.095
S 0.378 0.671 0.693
S 0.890 0.917 0.711
S 0.628 0.517 0.303
S 0.114 0.274 0.285
S 0.181 0.372 0.909
S 0.687 0.120 0.894
S 0.332 0.567 0.108
S 0.823 0.322 0.096
S 0.387 0.171 0.694
S 0.884 0.414 0.716
S 0.615 0.015 0.309
S 0.115 0.770 0.287
V has 6 S at 2.24–2.64 Å; Fe has 6 Te/S at 2.26–2.60 Å; V–Fe contacts of 2.60–2.67 Å; Te–Te contacts of 3.00–3.13 Å.
Volume 16.92 Å³/atom. Energy +22.6 meV/atom.
By those neighbours, the V polyhedra share edges with one another and form chains; the Fe polyhedra share corners, edges and faces with one another and form a three-dimensional network. All the bonds between cations and anions together form a three-dimensional network.

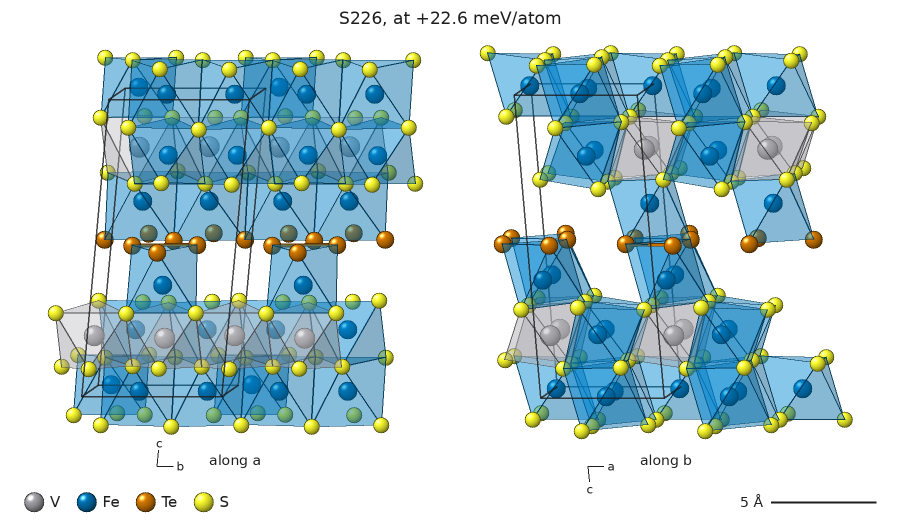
S226, at +22.6 meV/atom, seen along a (left) and along b (right), with its conventional cell outlined. Polyhedra are drawn round V and Fe.

S604, with 34 atoms in the cell that was calculated:
P1; a 3.475, b 6.096, c 28.674, α 86.0, β 89.8, γ 90.0
V 0.622 0.882 0.807
V 0.635 0.751 0.193
V 0.121 0.366 0.807
V 0.135 0.236 0.193
Fe 0.624 0.906 0.704
Fe 0.633 0.706 0.296
Fe 0.626 0.943 0.602
Fe 0.631 0.676 0.398
Fe 0.629 0.642 0.500
Fe 0.124 0.411 0.703
Fe 0.133 0.212 0.297
Fe 0.126 0.442 0.602
Fe 0.131 0.175 0.398
Fe 0.129 0.142 0.500
Te 0.626 0.731 0.952
Te 0.624 0.700 0.048
Te 0.624 0.211 0.048
Te 0.626 0.241 0.952
S 0.620 0.527 0.850
S 0.636 0.425 0.150
S 0.123 0.725 0.755
S 0.134 0.559 0.245
S 0.625 0.593 0.653
S 0.632 0.359 0.347
S 0.127 0.792 0.551
S 0.630 0.992 0.449
S 0.121 0.027 0.853
S 0.136 0.926 0.147
S 0.623 0.224 0.754
S 0.634 0.058 0.246
S 0.125 0.093 0.653
S 0.132 0.859 0.346
S 0.627 0.292 0.551
S 0.130 0.492 0.449
V has 6 S at 2.37–2.57 Å; Fe has 6 S at 2.47–2.50 Å; Te–Te contacts of 2.73–3.11 Å.
Volume 17.82 Å³/atom. Energy +41.3 meV/atom.
By those neighbours, the V polyhedra share edges with one another and form sheets; the Fe polyhedra share corners, edges and faces with one another and form sheets. All the bonds between cations and anions together form isolated groups and sheets.

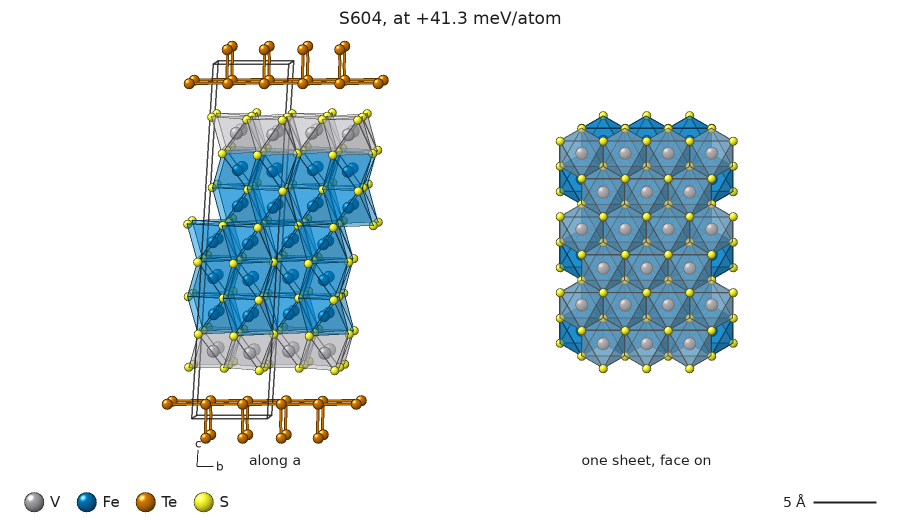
S604, at +41.3 meV/atom, seen along a (left) and as one sheet, face on (right), with its conventional cell outlined. Polyhedra are drawn round V and Fe.

S605, with 34 atoms in the cell that was calculated:
P1; a 3.476, b 6.097, c 28.660, α 93.9, β 90.1, γ 90.0
V 0.695 0.929 0.198
V 0.706 0.790 0.812
V 0.195 0.444 0.198
V 0.207 0.304 0.812
Fe 0.697 0.972 0.302
Fe 0.705 0.766 0.708
Fe 0.698 0.001 0.403
Fe 0.203 0.565 0.607
Fe 0.201 0.533 0.505
Fe 0.197 0.466 0.302
Fe 0.205 0.261 0.709
Fe 0.199 0.502 0.403
Fe 0.703 0.067 0.606
Fe 0.700 0.033 0.505
Te 0.205 0.797 0.053
Te 0.204 0.770 0.957
Te 0.204 0.260 0.958
Te 0.205 0.287 0.053
S 0.695 0.589 0.152
S 0.707 0.479 0.858
S 0.196 0.786 0.251
S 0.206 0.612 0.759
S 0.698 0.652 0.352
S 0.704 0.415 0.658
S 0.199 0.850 0.454
S 0.702 0.716 0.556
S 0.195 0.090 0.155
S 0.207 0.978 0.855
S 0.696 0.286 0.250
S 0.706 0.113 0.760
S 0.198 0.152 0.352
S 0.204 0.915 0.658
S 0.700 0.350 0.454
S 0.202 0.217 0.556
V has 6 S at 2.37–2.56 Å; Fe has 6 S at 2.47–2.51 Å; Te–Te contacts of 2.73–3.11 Å.
Volume 17.82 Å³/atom. Energy +41.4 meV/atom.
By those neighbours, the V polyhedra share edges with one another and form sheets; the Fe polyhedra share corners, edges and faces with one another and form sheets. All the bonds between cations and anions together form isolated groups and sheets.

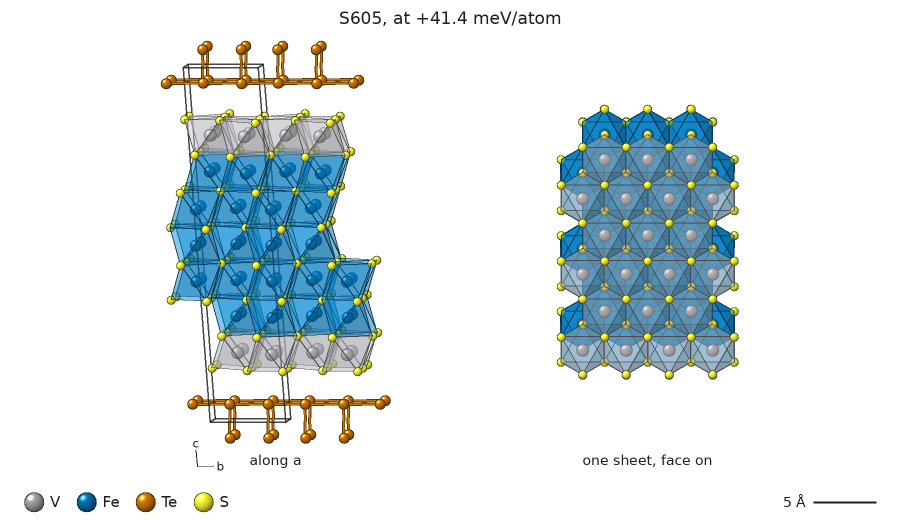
S605, at +41.4 meV/atom, seen along a (left) and as one sheet, face on (right), with its conventional cell outlined. Polyhedra are drawn round V and Fe.

S611, with 34 atoms in the cell that was calculated:
P1; a 3.474, b 6.098, c 28.708, α 94.1, β 92.0, γ 90.0
V 0.007 0.687 0.807
V 0.329 0.318 0.192
V 0.506 0.201 0.807
V 0.832 0.825 0.192
Fe 0.977 0.662 0.703
Fe 0.360 0.358 0.296
Fe 0.448 0.126 0.602
Fe 0.389 0.391 0.397
Fe 0.418 0.426 0.499
Fe 0.477 0.157 0.703
Fe 0.861 0.856 0.296
Fe 0.948 0.625 0.602
Fe 0.889 0.892 0.398
Fe 0.918 0.925 0.499
Te 0.094 0.840 0.952
Te 0.123 0.869 0.047
Te 0.119 0.370 0.047
Te 0.088 0.334 0.952
S 0.019 0.041 0.850
S 0.319 0.639 0.149
S 0.492 0.843 0.754
S 0.845 0.506 0.245
S 0.962 0.976 0.653
S 0.375 0.707 0.347
S 0.933 0.276 0.550
S 0.404 0.076 0.448
S 0.521 0.542 0.852
S 0.816 0.139 0.148
S 0.991 0.344 0.754
S 0.347 0.007 0.246
S 0.463 0.476 0.653
S 0.875 0.207 0.346
S 0.433 0.776 0.551
S 0.904 0.575 0.448
V has 6 S at 2.37–2.56 Å; Fe has 6 S at 2.47–2.51 Å; Te–Te contacts of 2.73–3.08 Å.
Volume 17.83 Å³/atom. Energy +41.5 meV/atom.
By those neighbours, the V polyhedra share edges with one another and form sheets; the Fe polyhedra share corners, edges and faces with one another and form sheets. All the bonds between cations and anions together form isolated groups and sheets.

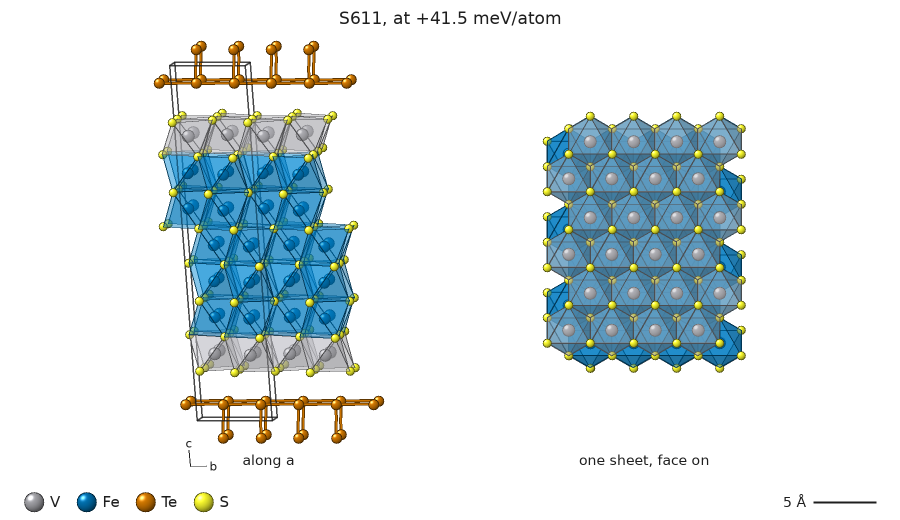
S611, at +41.5 meV/atom, seen along a (left) and as one sheet, face on (right), with its conventional cell outlined. Polyhedra are drawn round V and Fe.

The lowest state's formation energy from the elements is -0.603 eV per atom. It lies at +48.0 meV/atom against the lowest mixture of the competing phases that were tried. At 0 K in this potential, V2Fe5Te2S8 is unstable against decomposition into V3S4, FeS2, FeTe2 and FeS. In this potential, at 100, 200, 300, 450 and 600 K V2Fe5Te2S8 is unstable, and would split into FeS, FeS2, FeTe2 and V2FeS4; at 750 and 900 K it is unstable, and would split into FeS, Te and V2FeS4.
